# Raman spectra of a single crystal: BaEuZnBr6, polymorph S267

The nominal charges in BaEuZnBr6 are Ba +2, Eu +2, Zn +2 and Br -1.

The modes are from r²SCAN+rVV10 with a Hubbard U of 2.84 eV on Eu, and the response to a field from HSE06, in our DFT code. The log of the vibrations tells of the spins and the U.

A single crystal shows a mode's Raman tensor entry by entry. With the laser polarised along i and the analyser along j, a line's area goes as the square of the entry ij, summed over a degenerate mode's partners, times (ν₀ − ν)⁴ (n + 1)/ν, as in a powder. The tensors are those calculated for the Raman spectrum, in the Cartesian axes of the relaxed cell, and are printed in its log.

The largest area is that of the mode at 182 cm⁻¹ (A) in the geometry xx, where the squared entry is 0.9623 Å⁴/amu. With that as 100, at 532 nm and 300 K, the areas are:

| cm⁻¹ | Symmetry | xx | yy | zz | yz | xz | xy |
| --- | --- | --- | --- | --- | --- | --- | --- |
| 28.0 | A | 0.1 | 0.3 | 0.5 | 0.5 | 0.5 | 0.3 |
| 29.9 | A | 5.3 | 20.4 | 3.5 | 4.8 | 4.7 | 1.6 |
| 37.6 | A | 0.8 | 0.7 | 5.7 | 3.6 | 0.8 | 0.5 |
| 39.4 | A | 0.1 | 0.6 | 1.2 | 4.9 | 7.3 | 1.8 |
| 42.3 | A | 25.8 | 5.7 | 11.9 | 0.0 | 3.0 | 3.0 |
| 45.2 | A | 1.7 | 6.1 | 5.4 | 0.1 | 15.4 | 3.5 |
| 48.6 | A | 4.6 | 17.1 | 0.3 | 5.5 | 1.7 | 17.2 |
| 49.0 | A | 0.4 | 0.1 | 1.3 | 2.1 | 4.0 | 3.9 |
| 51.9 | A | 1.9 | 3.3 | 38.2 | 0.1 | 0.3 | 7.0 |
| 53.4 | A | 0.3 | 0.1 | 0.2 | 8.0 | 0.1 | 2.4 |
| 54.1 | A | 0.5 | 8.7 | 4.2 | 2.1 | 5.9 | 14.4 |
| 59.2 | A | 14.4 | 14.8 | 2.5 | 10.4 | 0.8 | 0.3 |
| 59.5 | A | 2.1 | 0.6 | 5.1 | 0.2 | 0.0 | 34.8 |
| 61.5 | A | 0.2 | 0.9 | 0.2 | 0.0 | 0.7 | 6.7 |
| 66.5 | A | 9.6 | 3.4 | 1.3 | 0.5 | 1.3 | 0.0 |
| 69.2 | A | 8.0 | 16.7 | 0.0 | 2.2 | 11.0 | 0.6 |
| 71.6 | A | 0.6 | 5.7 | 0.0 | 12.7 | 1.6 | 31.5 |
| 73.3 | A | 19.7 | 6.4 | 3.5 | 0.0 | 1.5 | 5.2 |
| 74.5 | A | 0.3 | 11.5 | 2.0 | 23.5 | 16.4 | 1.8 |
| 76.3 | A | 16.4 | 4.6 | 3.3 | 5.9 | 2.8 | 1.1 |
| 79.1 | A | 0.3 | 3.6 | 0.2 | 1.7 | 0.4 | 20.3 |
| 80.4 | A | 4.2 | 1.2 | 1.9 | 5.7 | 0.4 | 5.2 |
| 82.7 | A | 0.4 | 1.1 | 3.6 | 0.2 | 0.1 | 0.2 |
| 84.6 | A | 0.9 | 6.2 | 0.1 | 0.3 | 20.1 | 3.2 |
| 87.9 | A | 12.3 | 2.6 | 1.6 | 4.6 | 5.5 | 1.3 |
| 91.3 | A | 16.1 | 1.9 | 0.0 | 26.0 | 23.2 | 2.6 |
| 96.1 | A | 0.6 | 0.7 | 9.2 | 27.4 | 4.8 | 25.2 |
| 98.4 | A | 7.1 | 2.0 | 0.0 | 6.5 | 20.9 | 1.6 |
| 99.5 | A | 22.9 | 1.9 | 2.1 | 6.4 | 0.1 | 26.2 |
| 103.6 | A | 6.1 | 16.0 | 0.0 | 2.8 | 5.6 | 11.1 |
| 105.2 | A | 12.4 | 0.1 | 1.4 | 4.2 | 17.6 | 6.5 |
| 109.0 | A | 0.2 | 10.0 | 3.5 | 2.7 | 2.7 | 1.6 |
| 110.5 | A | 1.1 | 0.2 | 0.2 | 2.3 | 8.8 | 5.4 |
| 111.4 | A | 0.2 | 7.9 | 0.0 | 0.1 | 6.8 | 0.1 |
| 113.3 | A | 21.5 | 73.3 | 0.1 | 2.0 | 7.7 | 0.9 |
| 119.6 | A | 13.0 | 12.2 | 1.4 | 6.4 | 11.1 | 0.0 |
| 120.4 | A | 18.8 | 22.7 | 1.8 | 3.1 | 0.4 | 2.3 |
| 124.1 | A | 6.1 | 7.8 | 1.2 | 32.9 | 1.0 | 18.4 |
| 124.6 | A | 1.5 | 0.0 | 0.7 | 0.7 | 0.8 | 0.2 |
| 129.0 | A | 23.3 | 3.4 | 1.9 | 0.1 | 0.4 | 2.5 |
| 136.4 | A | 2.5 | 12.5 | 1.0 | 7.5 | 19.6 | 1.7 |
| 153.8 | A | 0.2 | 0.2 | 5.2 | 0.0 | 0.0 | 12.1 |
| 158.7 | A | 0.4 | 0.0 | 15.9 | 0.7 | 3.0 | 1.4 |
| 179.2 | A | 61.4 | 49.5 | 39.6 | 1.0 | 0.8 | 0.2 |
| 181.9 | A | 100.0 | 95.1 | 44.4 | 0.2 | 0.6 | 0.8 |
| 188.0 | A | 6.7 | 7.5 | 5.5 | 0.7 | 1.0 | 4.7 |
| 201.8 | A | 1.0 | 4.8 | 0.3 | 1.0 | 1.4 | 3.0 |
| 216.2 | A | 0.1 | 0.5 | 0.1 | 0.0 | 0.1 | 0.0 |
| 218.6 | A | 9.3 | 4.9 | 0.1 | 0.0 | 0.1 | 0.3 |
| 228.1 | A | 3.5 | 0.3 | 2.1 | 0.0 | 0.7 | 0.8 |
| 232.8 | A | 5.6 | 1.3 | 1.1 | 0.7 | 0.7 | 0.0 |

The polar modes' values are for transverse waves, and a geometry that makes a longitudinal or an oblique wave would shift them.

The Raman tensors are static ones, which hold for a laser well below the crystal's electronic transitions. On its k-mesh, r²SCAN+rVV10+U gives a gap of 2.49 eV and a smallest direct gap of 2.50 eV. The HSE06 run for the field gives a gap of 3.30 eV on its own mesh. The laser's 2.33 eV is 0.16 eV below the smallest calculated gap, where the approach to resonance can already strengthen some lines more than others.

These gaps are only a guide to where absorption starts, since semilocal functionals tend to make gaps too small, a k-mesh can miss the band edges, and excitons are left out. The modes' frequencies and symmetries don't depend on the laser, but the strengths are those of scattering far from resonance, and a spectrum measured with this laser may have different ones.

A band gap doesn't give the energies of any transitions within the f shell of Eu, which can lie below it. One near the laser's energy could change the lines' strengths.

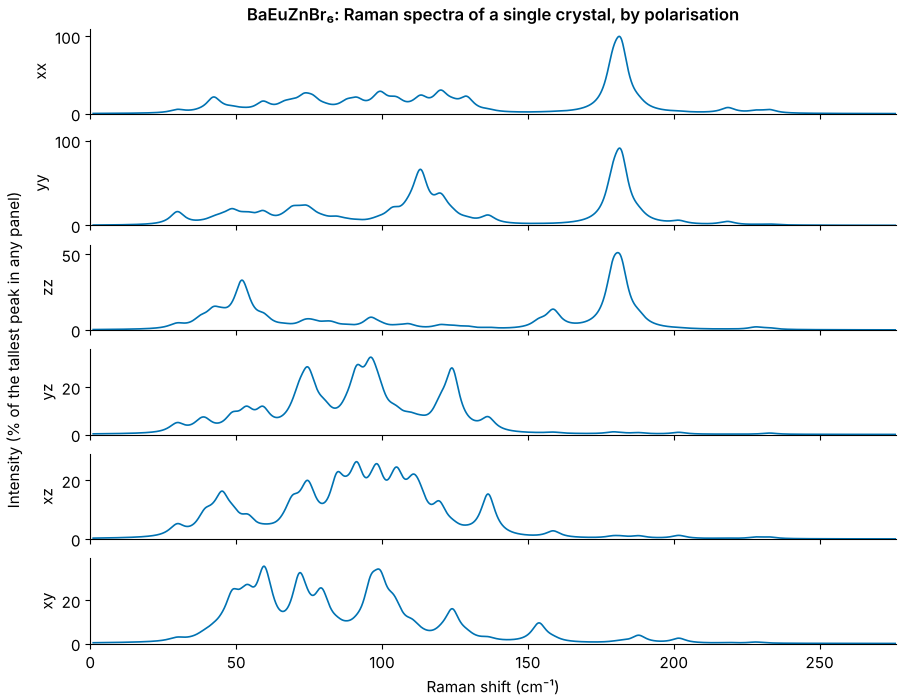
The Raman spectra of a single crystal of polymorph S267 of BaEuZnBr6 at 532 nm and 300 K, with resonance left out. Each panel's two letters are the Cartesian axes along which the incoming and the scattered light are polarised, and each has its own scale. Lines are drawn 6 cm⁻¹ wide.
